# Growing a film: the amorphous limit and substrates: KRb4Mg9Au4H27, polymorph F1

The nominal charges in KRb4Mg9Au4H27 are K +1, Rb +1, Mg +2, Au +1 and H -1.

Five copies of S1, of 135 atoms each, were melted in the learned potential at 1200 K, which is superheated and no melting point, and held there for 8 ps. Each liquid was relaxed as it stood, and also cooled from 900 to 240 K at 20.6 K/ps and then relaxed.

To melt it, the crystal was expanded and heated in steps. The slowest element's mean square displacement in each step, as the median of the five, and then in each held liquid over its second half:
```
1200 K  4.20 Å²
in the liquids: 10.4 7.3 8.5 9.2 5.0 Å²
```

Energies in meV/atom at 0 K. Strongest Bragg peak (S1 has 0.53; above 0.5 not counted as a glass). Share of the nominal anions bonded to another one.
```
melt  quench   E - E(S1)  V/V(S1)  Bragg peak  paired anions
   1  at once      +58.3     1.09        0.12           0.00
   2  at once      +50.5     1.05        0.14           0.00
   3  at once      +50.9     1.06        0.13           0.00
   4  at once      +50.3     1.08        0.10           0.00
   5  at once      +50.4     1.07        0.12           0.00
   1  cooled       +30.4     1.05        0.10           0.00
   2  cooled       +33.1     1.03        0.12           0.00
   3  cooled       +41.2     1.05        0.13           0.00
   4  cooled       +36.5     1.05        0.18           0.00
   5  cooled       +32.1     1.02        0.13           0.00
at once: 5 glasses, lowest +50.3, mean +52.1, standard deviation 3.5
cooled: 5 glasses, lowest +30.4, mean +34.7, standard deviation 4.3
```

The samples are small and were cooled in picoseconds, so a real amorphous film would lie lower, and the limit is an upper bound. The standard deviation is between melts, and leaves out the error of the potential. Only lattices were compared, with nothing calculated of the interface or of reactions at it. Matches in large cells often arise by chance.

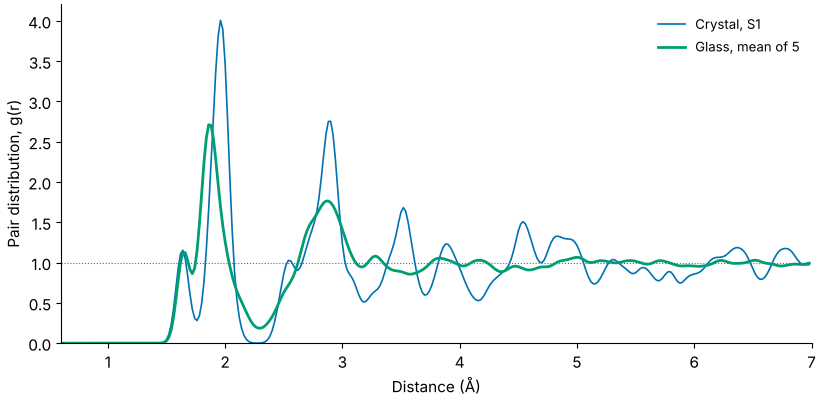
The pair distribution of all atoms in S1 and in the cooled glasses, broadened by 0.05 Å.

Each close polymorph's matches follow. Planes are indexed in the conventional cell on the first line, and a positive strain stretches the film.

```
F1: P1, a b c 8.734 9.422 9.599, angles 72.1 62.9 87.7, from DFT, at this ordering's positions with shared sites taken as one
substrate  face        film plane  cells, film:substrate  area (Å²)  film's strains (%)
SrTiO3     (1 1 0)     (1 0 0)                       1:4       85.9  +1.68 -1.84
BaF2       (0 0 1)     (0 1 0)                       1:4       76.0  +2.03 -0.16
ZnO        (0 0 0 1)   (0 1 1)                      1:10       90.4  +1.50 -2.52
CaF2       (1 1 0)     (1 1 1)                       1:5      103.6  +2.67 -2.37
substrates that match: 4 of 29
```

```
S4: P1, a b c 8.728 9.212 9.560, angles 96.9 116.6 100.4, from DFT
substrate  face        film plane  cells, film:substrate  area (Å²)  film's strains (%)
BaF2       (0 0 1)     (0 1 0)                       1:4       76.0  +2.11 -0.21
Al2O3      (0 1 -1 2)  (1 -1 0)                      1:4       97.2  +0.33 -1.95
substrates that match: 2 of 29
```

```
S5: P1, a b c 8.759 9.425 9.620, angles 71.9 62.9 88.0, from DFT
substrate  face        film plane  cells, film:substrate  area (Å²)  film's strains (%)
BaF2       (0 0 1)     (0 1 0)                       1:4       76.0  +1.80 -0.45
SrTiO3     (1 1 0)     (1 0 0)                       1:4       85.9  +1.53 -1.85
KCl        (0 0 1)     (0 1 0)                       1:4       77.6  +2.86 +0.59
CaF2       (1 1 0)     (1 1 1)                       1:5      103.6  +2.70 -2.69
ZnO        (0 0 0 1)   (0 1 1)                      1:10       90.4  +1.83 -2.84
substrates that match: 5 of 29
```

```
S8: P1, a b c 8.793 9.200 9.490, angles 96.2 115.0 101.3, from DFT
substrate  face        film plane  cells, film:substrate  area (Å²)  film's strains (%)
Cu         (1 1 1)     (1 0 -1)                     1:16       87.8  +2.48 -1.37
BaF2       (0 0 1)     (0 1 0)                       1:4       76.0  +2.78 -2.17
Al2O3      (0 1 -1 2)  (1 -1 0)                      1:4       97.2  +0.11 -1.51
substrates that match: 3 of 29
```

```
S9: Cm, a b c 16.909 8.800 9.146, angles 90.0 104.7 90.0, from DFT
substrate  face        film plane  cells, film:substrate  area (Å²)  film's strains (%)
Ge         (0 0 1)     (1 0 0)                       1:5       79.9  +1.59 -2.26
GaAs       (0 0 1)     (1 0 0)                       1:5       79.8  +1.51 -2.34
KTaO3      (0 0 1)     (1 0 0)                       1:5       79.3  +1.18 -2.65
LiF        (0 0 1)     (1 0 0)                      1:10       79.1  +1.06 -2.77
MgO        (0 0 1)     (1 0 0)                       1:9       78.9  +0.92 -2.90
GaP        (1 1 0)     (1 1 -1)                      1:5      104.6  +0.50 -1.77
substrates that match: 11 of 29, the first 6 shown
```

```
S16: P1, a b c 8.781 9.089 9.515, angles 102.3 117.0 91.4, from DFT
substrate  face        film plane  cells, film:substrate  area (Å²)  film's strains (%)
GaAs       (0 0 1)     (0 0 1)                       1:5       79.8  +2.12 -2.08
Ge         (0 0 1)     (0 0 1)                       1:5       79.9  +2.21 -2.00
KTaO3      (0 0 1)     (0 0 1)                       1:5       79.3  +1.80 -2.40
LiF        (0 0 1)     (0 0 1)                      1:10       79.1  +1.67 -2.52
MgO        (0 0 1)     (0 0 1)                       1:9       78.9  +1.54 -2.65
BaF2       (0 0 1)     (0 1 0)                       1:4       76.0  +2.92 -0.74
substrates that match: 10 of 29, the first 6 shown
```

```
S12: P1, a b c 8.851 9.557 9.959, angles 62.8 74.6 62.6, from DFT
substrate  face        film plane  cells, film:substrate  area (Å²)  film's strains (%)
LiF        (0 0 1)     (0 1 0)                      1:11       87.0  +1.89 +0.47
Cu         (1 1 1)     (0 1 0)                      1:16       87.8  +2.66 +0.68
BaF2       (0 0 1)     (0 0 1)                       1:4       76.0  +2.78 -1.49
Pt         (1 1 1)     (1 1 0)                      1:14       93.6  +1.74 -1.42
substrates that match: 4 of 29
```

```
S15: P1, a b c 8.767 9.585 9.658, angles 107.6 117.0 91.8, from DFT
substrate  face        film plane  cells, film:substrate  area (Å²)  film's strains (%)
SrTiO3     (1 1 0)     (1 0 -1)                      1:4       85.9  -0.41 -1.25
BaF2       (0 0 1)     (0 1 0)                       1:4       76.0  +1.32 -0.54
KTaO3      (1 1 0)     (1 0 -1)                      1:4       89.7  +1.76 +0.90
KCl        (0 0 1)     (0 1 0)                       1:4       77.6  +2.38 +0.50
GaP        (1 1 0)     (1 0 -1)                      1:4       83.7  -1.71 -2.55
Si         (1 1 0)     (1 0 -1)                      1:4       83.5  -1.80 -2.63
substrates that match: 9 of 29, the first 6 shown
```

```
S395: P1, a b c 8.768 8.789 9.385, angles 70.4 72.8 79.5, from DFT
substrate  face        film plane  cells, film:substrate  area (Å²)  film's strains (%)
MgO        (0 0 1)     (0 1 0)                       1:9       78.9  +1.56 -1.20
substrates that match: 1 of 29
```

```
S142: P1, a b c 8.821 9.012 10.304, angles 83.3 67.8 71.5, from DFT
substrate  face        film plane  cells, film:substrate  area (Å²)  film's strains (%)
MgO        (1 1 0)     (0 0 1)                       1:6       74.4  +0.75 -2.07
substrates that match: 1 of 29
```

```
S119: P1, a b c 8.784 9.002 10.347, angles 81.6 69.6 70.9, from DFT
substrate  face        film plane  cells, film:substrate  area (Å²)  film's strains (%)
MgO        (1 1 0)     (0 0 1)                       1:6       74.4  +1.11 -1.56
Cu         (1 1 1)     (1 0 1)                      1:18       98.8  +0.86 -0.26
MgF2       (1 1 0)     (1 0 1)                       1:5       98.4  +1.61 -1.37
GaP        (1 1 1)     (1 1 0)                       1:8      102.5  +0.00 -2.60
Si         (1 1 1)     (1 1 0)                       1:8      102.3  -0.08 -2.68
TiO2       (1 1 0)     (1 0 1)                       1:5       95.6  +0.15 -2.79
substrates that match: 7 of 29, the first 6 shown
```

Those substrates' conventional cells, in Å, as relaxed in r²SCAN+rVV10:
```
SrTiO3   Pm-3m     3.897 3.897 3.897
BaF2     Fm-3m     6.166 6.166 6.166
ZnO      P6_3mc    3.231 3.231 5.201
CaF2     Fm-3m     5.413 5.413 5.413
Al2O3    R-3c      4.750 4.750 12.962
KCl      Fm-3m     6.230 6.230 6.230
Cu       Fm-3m     3.561 3.561 3.561
Ge       Fd-3m     5.654 5.654 5.654
GaAs     F-43m     5.649 5.649 5.649
KTaO3    Pm-3m     3.982 3.982 3.982
LiF      Fm-3m     3.977 3.977 3.977
MgO      Fm-3m     4.187 4.187 4.187
GaP      F-43m     5.439 5.439 5.439
Pt       Fm-3m     3.929 3.929 3.929
Si       Fd-3m     5.434 5.434 5.434
MgF2     P4_2/mnm  4.595 4.595 3.030
TiO2     P4_2/mnm  4.583 4.583 2.951
```
